# Photoelasticity: Na15TaVSbO15, polymorph F1

The nominal charges in Na15TaVSbO15 are Na +1, Ta +5, V +5, Sb +5 and O -2.

The state of this polymorph that was run is F1-1.

The modes are from r²SCAN+rVV10, and the response to a field from r²SCAN, in our DFT code.

A strain changes the refractive indices. The photoelastic tensor p is the slope of the inverse of ε∞ against the strain.

The relaxed cell was strained in each of the six ways, in both senses, with the atoms held at their fractional places. The stress in GPa, positive in tension, and the forces in eV/Å are from r²SCAN+rVV10 on a mesh of 5×4×4 k-points. ε∞ is from r²SCAN on a mesh of 4×3×3. Shears are engineering strains, and tensors are listed as xx, yy, zz, yz, xz and xy. Our DFT code returned:

```
strain xx +1%
stress 1.7319 0.6904 0.5777 0.0000 -0.1225 0.0000
ε∞ 2.874269 2.856814 2.738896 0.000000 -0.007271 0.000000
O1 0.03528 0.00000 0.03052
O2 0.13585 -0.13573 0.00339
O3 -0.06046 0.00000 -0.02327
O4 0.13585 0.13573 0.00339
O5 -0.14849 0.00000 0.15153
O6 0.04318 0.00000 0.10216
O7 0.09147 -0.02098 -0.00211
O8 -0.09591 -0.03908 0.00415
O9 0.09147 0.02098 -0.00211
O10 -0.09591 0.03908 0.00415
O11 -0.10774 0.00000 -0.13296
O12 0.15672 -0.08942 -0.08465
O13 -0.16196 -0.09360 0.00696
O14 0.15672 0.08942 -0.08465
O15 -0.16196 0.09360 0.00696
Na1 -0.02189 -0.00973 0.00274
Na2 -0.02787 -0.00008 -0.00412
Na3 0.02040 0.01354 0.00295
Na4 0.00739 0.00997 0.00016
Na5 -0.00927 0.00000 -0.00667
Na6 0.00739 -0.00997 0.00016
Na7 0.02040 -0.01354 0.00295
Na8 0.00936 -0.00417 0.00944
Na9 0.00889 -0.03014 -0.00282
Na10 0.05314 0.00000 -0.02085
Na11 0.00889 0.03014 -0.00282
Na12 0.00936 0.00417 0.00944
Na13 -0.02787 0.00008 -0.00412
Na14 -0.02189 0.00973 0.00274
Na15 -0.00612 0.00000 0.01364
V1 -0.02910 0.00000 -0.01258
Sb1 0.03284 0.00000 -0.01528
Ta1 -0.04814 0.00000 0.04156

strain xx -1%
stress -1.8048 -0.7560 -0.6062 0.0000 0.1478 0.0000
ε∞ 2.853334 2.848825 2.738666 0.000000 -0.003458 0.000000
O1 -0.03585 0.00000 -0.03210
O2 -0.13727 0.14381 -0.00341
O3 0.06200 0.00000 0.02204
O4 -0.13727 -0.14381 -0.00341
O5 0.14696 0.00000 -0.15696
O6 -0.03866 0.00000 -0.10223
O7 -0.09441 0.02287 0.00260
O8 0.10069 0.04303 -0.00557
O9 -0.09441 -0.02287 0.00260
O10 0.10069 -0.04303 -0.00557
O11 0.10383 0.00000 0.13242
O12 -0.16093 0.09505 0.09055
O13 0.16661 0.09933 -0.00692
O14 -0.16093 -0.09505 0.09055
O15 0.16661 -0.09933 -0.00692
Na1 0.02316 0.01045 -0.00221
Na2 0.02913 0.00031 0.00454
Na3 -0.02025 -0.01603 -0.00331
Na4 -0.00727 -0.01235 0.00021
Na5 0.01296 0.00000 0.00822
Na6 -0.00727 0.01235 0.00021
Na7 -0.02025 0.01603 -0.00331
Na8 -0.00997 0.00446 -0.01024
Na9 -0.01004 0.03168 0.00353
Na10 -0.05581 0.00000 0.02351
Na11 -0.01004 -0.03168 0.00353
Na12 -0.00997 -0.00446 -0.01024
Na13 0.02913 -0.00031 0.00454
Na14 0.02316 -0.01045 -0.00221
Na15 0.00312 0.00000 -0.01615
V1 0.03575 0.00000 0.01699
Sb1 -0.03572 0.00000 0.01831
Ta1 0.04251 0.00000 -0.05364

strain yy +1%
stress 0.6903 1.8817 0.4441 0.0000 -0.0670 0.0000
ε∞ 2.868312 2.865076 2.739355 0.000000 -0.007783 0.000000
O1 -0.00716 0.00000 0.05043
O2 0.16903 -0.26566 -0.00625
O3 0.00131 0.00000 -0.02828
O4 0.16903 0.26566 -0.00625
O5 -0.03542 0.00000 0.05672
O6 0.01095 0.00000 0.06889
O7 0.03985 -0.07584 -0.00458
O8 -0.03337 -0.09568 0.01657
O9 0.03985 0.07584 -0.00458
O10 -0.03337 0.09568 0.01657
O11 -0.00481 0.00000 -0.04491
O12 0.06954 -0.18742 -0.07307
O13 -0.10565 -0.18315 -0.01035
O14 0.06954 0.18742 -0.07307
O15 -0.10565 0.18315 -0.01035
Na1 -0.01169 -0.01717 0.01034
Na2 -0.02432 0.04134 0.00414
Na3 0.00306 0.01074 0.00571
Na4 0.00055 0.02138 -0.01912
Na5 0.00592 0.00000 -0.00879
Na6 0.00055 -0.02138 -0.01912
Na7 0.00306 -0.01074 0.00571
Na8 0.00349 -0.04902 0.00310
Na9 0.00600 -0.04427 -0.00487
Na10 0.02191 0.00000 -0.00857
Na11 0.00600 0.04427 -0.00487
Na12 0.00349 0.04902 0.00310
Na13 -0.02432 -0.04134 0.00414
Na14 -0.01169 0.01717 0.01034
Na15 -0.01992 0.00000 0.01333
V1 -0.25199 0.00000 -0.00077
Sb1 0.01196 0.00000 -0.01566
Ta1 0.03428 0.00000 0.07432

strain yy -1%
stress -0.7562 -1.9954 -0.4552 0.0000 0.0832 0.0000
ε∞ 2.859152 2.840680 2.738145 0.000000 -0.002971 0.000000
O1 0.00841 0.00000 -0.05232
O2 -0.18257 0.28236 0.00705
O3 -0.00201 0.00000 0.02625
O4 -0.18257 -0.28236 0.00705
O5 0.03400 0.00000 -0.05502
O6 -0.00794 0.00000 -0.06649
O7 -0.04282 0.07952 0.00515
O8 0.03818 0.10168 -0.01845
O9 -0.04282 -0.07952 0.00515
O10 0.03818 -0.10168 -0.01845
O11 0.00000 0.00000 0.03970
O12 -0.07545 0.19495 0.07950
O13 0.11173 0.18983 0.01131
O14 -0.07545 -0.19495 0.07950
O15 0.11173 -0.18983 0.01131
Na1 0.01345 0.01690 -0.01010
Na2 0.02672 -0.04626 -0.00439
Na3 -0.00147 -0.01116 -0.00645
Na4 -0.00053 -0.02251 0.01957
Na5 -0.00578 0.00000 0.00999
Na6 -0.00053 0.02251 0.01957
Na7 -0.00147 0.01116 -0.00645
Na8 -0.00398 0.05364 -0.00305
Na9 -0.00754 0.04588 0.00561
Na10 -0.02491 0.00000 0.00918
Na11 -0.00754 -0.04588 0.00561
Na12 -0.00398 -0.05364 -0.00305
Na13 0.02672 0.04626 -0.00439
Na14 0.01345 -0.01690 -0.01010
Na15 0.02081 0.00000 -0.01502
V1 0.28001 0.00000 0.00345
Sb1 -0.01567 0.00000 0.01896
Ta1 -0.03837 0.00000 -0.09018

strain zz +1%
stress 0.5744 0.4362 1.8590 0.0000 0.0789 0.0000
ε∞ 2.863671 2.851430 2.750447 0.000000 -0.002792 0.000000
O1 0.03104 0.00000 0.17150
O2 0.03066 -0.03963 0.00346
O3 -0.03628 0.00000 -0.17298
O4 0.03066 0.03963 0.00346
O5 -0.16715 0.00000 0.25534
O6 0.12748 0.00000 0.39461
O7 0.01766 -0.04114 -0.02926
O8 -0.01672 -0.03307 0.01264
O9 0.01766 0.04114 -0.02926
O10 -0.01672 0.03307 0.01264
O11 -0.19592 0.00000 -0.35183
O12 0.04855 -0.03299 -0.02634
O13 -0.03354 -0.02210 0.02354
O14 0.04855 0.03299 -0.02634
O15 -0.03354 0.02210 0.02354
Na1 -0.02032 0.02517 -0.01561
Na2 -0.01138 -0.00313 -0.01379
Na3 0.01361 0.00238 0.00754
Na4 0.01017 -0.01412 -0.02390
Na5 0.01816 0.00000 0.03255
Na6 0.01017 0.01412 -0.02390
Na7 0.01361 -0.00238 0.00754
Na8 0.00789 0.01197 0.01397
Na9 0.00468 -0.01778 0.00100
Na10 0.01256 0.00000 0.03582
Na11 0.00468 0.01778 0.00100
Na12 0.00789 -0.01197 0.01397
Na13 -0.01138 0.00313 -0.01379
Na14 -0.02032 -0.02517 -0.01561
Na15 -0.02465 0.00000 -0.03259
V1 0.27238 0.00000 0.10451
Sb1 -0.00880 0.00000 0.00666
Ta1 -0.13134 0.00000 -0.35012

strain zz -1%
stress -0.6100 -0.4634 -2.0270 0.0000 -0.1155 0.0000
ε∞ 2.863458 2.853808 2.727086 0.000000 -0.008020 0.000000
O1 -0.03734 0.00000 -0.19204
O2 -0.03121 0.04087 -0.00442
O3 0.04298 0.00000 0.19003
O4 -0.03121 -0.04087 -0.00442
O5 0.17758 0.00000 -0.26664
O6 -0.13824 0.00000 -0.42848
O7 -0.01644 0.04135 0.02922
O8 0.01731 0.03403 -0.01129
O9 -0.01644 -0.04135 0.02922
O10 0.01731 -0.03403 -0.01129
O11 0.20769 0.00000 0.37025
O12 -0.04920 0.03252 0.02499
O13 0.03149 0.01971 -0.02466
O14 -0.04920 -0.03252 0.02499
O15 0.03149 -0.01971 -0.02466
Na1 0.02067 -0.02885 0.01955
Na2 0.01241 0.00373 0.01593
Na3 -0.01281 -0.00407 -0.00881
Na4 -0.00925 0.01522 0.02742
Na5 -0.01958 0.00000 -0.03772
Na6 -0.00925 -0.01522 0.02742
Na7 -0.01281 0.00407 -0.00881
Na8 -0.00978 -0.01175 -0.01734
Na9 -0.00492 0.01903 -0.00174
Na10 -0.01537 0.00000 -0.04069
Na11 -0.00492 -0.01903 -0.00174
Na12 -0.00978 0.01175 -0.01734
Na13 0.01241 -0.00373 0.01593
Na14 0.02067 0.02885 0.01955
Na15 0.02601 0.00000 0.03770
V1 -0.29555 0.00000 -0.11238
Sb1 0.00680 0.00000 -0.00327
Ta1 0.14852 0.00000 0.38553

strain yz +2%
stress -0.0209 0.0064 -0.0144 1.0327 0.0087 -0.1582
ε∞ 2.863960 2.853225 2.739188 0.009187 -0.005237 -0.002352
O1 -0.00043 0.11356 -0.00158
O2 -0.01343 0.00841 -0.04615
O3 0.00153 -0.06390 0.00095
O4 0.01218 0.01098 0.04606
O5 -0.00116 0.05619 0.00293
O6 0.00054 0.08554 0.00098
O7 0.04512 -0.03231 -0.09474
O8 0.02862 0.06355 -0.08577
O9 -0.04516 -0.03317 0.09544
O10 -0.02557 0.06185 0.08263
O11 -0.00063 -0.07224 -0.00247
O12 0.08296 -0.12563 -0.05620
O13 0.00124 0.00788 0.00117
O14 -0.08878 -0.12962 0.06205
O15 -0.00180 0.01112 0.00112
Na1 -0.00812 0.02448 0.03640
Na2 -0.01098 -0.00295 0.00696
Na3 0.02056 0.00946 0.00556
Na4 0.00200 -0.03412 -0.00480
Na5 -0.00101 0.00327 0.00041
Na6 -0.00234 -0.03757 0.00718
Na7 -0.01958 0.01007 -0.00550
Na8 0.02498 0.00987 -0.00373
Na9 0.01735 -0.01741 -0.04403
Na10 -0.00161 -0.00904 0.00052
Na11 -0.01935 -0.01879 0.04570
Na12 -0.02759 0.00914 0.00212
Na13 0.01250 -0.00284 -0.00728
Na14 0.01000 0.02721 -0.03740
Na15 0.00128 0.00935 -0.00043
V1 0.00222 0.01600 -0.00116
Sb1 -0.00127 -0.01866 0.00076
Ta1 0.00573 0.06035 -0.00773

strain yz -2%
stress -0.0209 0.0064 -0.0144 -1.0327 0.0087 0.1582
ε∞ 2.863960 2.853225 2.739188 -0.009187 -0.005237 0.002352
O1 -0.00043 -0.11356 -0.00158
O2 0.01218 -0.01098 0.04606
O3 0.00153 0.06390 0.00095
O4 -0.01343 -0.00841 -0.04615
O5 -0.00116 -0.05619 0.00293
O6 0.00054 -0.08554 0.00098
O7 -0.04516 0.03317 0.09544
O8 -0.02557 -0.06185 0.08263
O9 0.04512 0.03231 -0.09474
O10 0.02862 -0.06355 -0.08577
O11 -0.00063 0.07224 -0.00247
O12 -0.08878 0.12962 0.06205
O13 -0.00180 -0.01112 0.00112
O14 0.08296 0.12563 -0.05620
O15 0.00124 -0.00788 0.00117
Na1 0.01000 -0.02721 -0.03740
Na2 0.01250 0.00284 -0.00728
Na3 -0.01958 -0.01007 -0.00550
Na4 -0.00234 0.03757 0.00718
Na5 -0.00101 -0.00327 0.00041
Na6 0.00200 0.03412 -0.00480
Na7 0.02056 -0.00946 0.00556
Na8 -0.02759 -0.00914 0.00212
Na9 -0.01935 0.01879 0.04570
Na10 -0.00161 0.00904 0.00052
Na11 0.01735 0.01741 -0.04403
Na12 0.02498 -0.00987 -0.00373
Na13 -0.01098 0.00295 0.00696
Na14 -0.00812 -0.02448 0.03640
Na15 0.00128 -0.00935 -0.00043
V1 0.00222 -0.01600 -0.00116
Sb1 -0.00127 0.01866 0.00076
Ta1 0.00573 -0.06035 -0.00773

strain xz +2%
stress -0.2833 -0.1716 0.1635 0.0000 1.2266 0.0000
ε∞ 2.860960 2.849532 2.743511 0.000000 0.001376 0.000000
O1 0.08289 0.00000 0.08853
O2 -0.00443 0.01882 0.03191
O3 -0.05683 0.00000 -0.10315
O4 -0.00443 -0.01882 0.03191
O5 0.23797 0.00000 -0.28271
O6 0.17114 0.00000 0.21087
O7 -0.00834 0.03296 0.05942
O8 0.01892 0.01380 -0.06076
O9 -0.00834 -0.03296 0.05942
O10 0.01892 -0.01380 -0.06076
O11 -0.21571 0.00000 -0.32518
O12 -0.12272 0.07688 0.06698
O13 0.05886 0.01245 -0.02156
O14 -0.12272 -0.07688 0.06698
O15 0.05886 -0.01245 -0.02156
Na1 0.00102 -0.00859 -0.02838
Na2 -0.01397 -0.01438 -0.02377
Na3 0.01316 0.02162 0.01973
Na4 -0.00065 0.00632 0.00081
Na5 -0.00697 0.00000 0.03603
Na6 -0.00065 -0.00632 0.00081
Na7 0.01316 -0.02162 0.01973
Na8 0.01928 0.03966 0.02232
Na9 -0.00921 0.01737 0.01678
Na10 -0.03252 0.00000 0.05387
Na11 -0.00921 -0.01737 0.01678
Na12 0.01928 -0.03966 0.02232
Na13 -0.01397 0.01438 -0.02377
Na14 0.00102 0.00859 -0.02838
Na15 0.01847 0.00000 -0.04540
V1 -0.00213 0.00000 0.51921
Sb1 -0.02091 0.00000 -0.00012
Ta1 -0.07921 0.00000 -0.31898

strain xz -2%
stress 0.2565 0.1278 -0.2229 0.0000 -1.2591 0.0000
ε∞ 2.867260 2.856591 2.734743 0.000000 -0.012257 0.000000
O1 -0.09022 0.00000 -0.09796
O2 0.00345 -0.01653 -0.03143
O3 0.06660 0.00000 0.11185
O4 0.00345 0.01653 -0.03143
O5 -0.21720 0.00000 0.25657
O6 -0.17236 0.00000 -0.22262
O7 0.00854 -0.03084 -0.05876
O8 -0.01695 -0.01036 0.05950
O9 0.00854 0.03084 -0.05876
O10 -0.01695 0.01036 0.05950
O11 0.23023 0.00000 0.34765
O12 0.11877 -0.07182 -0.06177
O13 -0.05953 -0.01426 0.02309
O14 0.11877 0.07182 -0.06177
O15 -0.05953 0.01426 0.02309
Na1 -0.00027 0.00775 0.02843
Na2 0.01567 0.01487 0.02502
Na3 -0.01291 -0.02395 -0.02048
Na4 0.00047 -0.00684 0.00013
Na5 0.00238 0.00000 -0.03665
Na6 0.00047 0.00684 0.00013
Na7 -0.01291 0.02395 -0.02048
Na8 -0.02262 -0.03961 -0.02617
Na9 0.00871 -0.01482 -0.01572
Na10 0.02790 0.00000 -0.05337
Na11 0.00871 0.01482 -0.01572
Na12 -0.02262 0.03961 -0.02617
Na13 0.01567 -0.01487 0.02502
Na14 -0.00027 -0.00775 0.02843
Na15 -0.01335 0.00000 0.04595
V1 -0.03351 0.00000 -0.51639
Sb1 0.01728 0.00000 0.00117
Ta1 0.09561 0.00000 0.32011

strain xy +2%
stress -0.0799 -0.0891 -0.0182 -0.1589 0.0130 1.6619
ε∞ 2.863700 2.852668 2.738839 -0.003157 -0.005325 0.016175
O1 0.00170 -0.02489 -0.00066
O2 -0.25073 0.34297 -0.00543
O3 -0.00017 -0.00663 -0.00210
O4 0.23109 0.31525 0.00659
O5 -0.00040 -0.01826 -0.00021
O6 0.00161 0.02676 -0.00078
O7 -0.05902 0.08857 0.03446
O8 -0.08493 -0.08503 0.00953
O9 0.04723 0.08081 -0.03413
O10 0.09685 -0.09775 -0.01201
O11 -0.00345 0.00795 -0.00217
O12 -0.16003 0.17393 0.12772
O13 -0.19952 -0.19811 -0.04568
O14 0.14866 0.15766 -0.11145
O15 0.22060 -0.21816 0.04898
Na1 -0.03305 -0.03807 -0.01977
Na2 -0.00527 -0.06285 -0.02550
Na3 0.04234 0.02633 0.02106
Na4 0.03675 0.00707 0.00364
Na5 0.00136 0.01927 0.00185
Na6 -0.03759 0.01251 -0.00283
Na7 -0.04457 0.02926 -0.02151
Na8 -0.00130 0.00825 0.03303
Na9 -0.06403 0.02429 0.02873
Na10 -0.00596 0.03936 0.00159
Na11 0.06099 0.01833 -0.02729
Na12 0.00067 0.00485 -0.03265
Na13 0.01082 -0.05919 0.02503
Na14 0.03730 -0.04036 0.01936
Na15 0.00113 -0.06026 -0.00224
V1 0.02221 -0.55972 0.00077
Sb1 -0.00233 0.05623 0.00204
Ta1 -0.00896 0.02963 -0.01801

strain xy -2%
stress -0.0799 -0.0891 -0.0182 0.1589 0.0130 -1.6619
ε∞ 2.863700 2.852668 2.738839 0.003157 -0.005325 -0.016175
O1 0.00170 0.02489 -0.00066
O2 0.23109 -0.31525 0.00659
O3 -0.00017 0.00663 -0.00210
O4 -0.25073 -0.34297 -0.00543
O5 -0.00040 0.01826 -0.00021
O6 0.00161 -0.02676 -0.00078
O7 0.04723 -0.08081 -0.03413
O8 0.09685 0.09775 -0.01201
O9 -0.05902 -0.08857 0.03446
O10 -0.08493 0.08503 0.00953
O11 -0.00345 -0.00795 -0.00217
O12 0.14866 -0.15766 -0.11145
O13 0.22060 0.21816 0.04898
O14 -0.16003 -0.17393 0.12772
O15 -0.19952 0.19811 -0.04568
Na1 0.03730 0.04036 0.01936
Na2 0.01082 0.05919 0.02503
Na3 -0.04457 -0.02926 -0.02151
Na4 -0.03759 -0.01251 -0.00283
Na5 0.00136 -0.01927 0.00185
Na6 0.03675 -0.00707 0.00364
Na7 0.04234 -0.02633 0.02106
Na8 0.00067 -0.00485 -0.03265
Na9 0.06099 -0.01833 -0.02729
Na10 -0.00596 -0.03936 0.00159
Na11 -0.06403 -0.02429 0.02873
Na12 -0.00130 -0.00825 0.03303
Na13 -0.00527 0.06285 -0.02550
Na14 -0.03305 0.03807 -0.01977
Na15 0.00113 0.06026 -0.00224
V1 0.02221 0.55972 0.00077
Sb1 -0.00233 -0.05623 0.00204
Ta1 -0.00896 -0.02963 -0.01801
```

For the strain xx, ε∞ xx has the slope (2.874269 − 2.853334)/0.02 = 1.0468. The slope of the inverse is −ε∞⁻¹ (slope) ε∞⁻¹. Here and for the indices, ε∞ is the unstrained one of the permittivity's run, from a mesh of 4×3×3, whose xx, yy, zz, yz, xz and xy are 2.8658, 2.8542, 2.7396, 0.0000, -0.0057, 0.0000. With the light's pairs xx, yy, zz, yz, xz and xy as rows and the strains as columns, and averaged over the symmetry, p with the atoms held is:

```
-0.127  -0.056  -0.001   0.000   0.019   0.000
-0.049  -0.150   0.015   0.000   0.022   0.000
-0.001  -0.008  -0.156   0.000  -0.029   0.000
 0.000   0.000   0.000  -0.059   0.000   0.020
 0.024   0.031  -0.034   0.000  -0.043   0.000
 0.000   0.000   0.000   0.014   0.000  -0.099
```

The strain's forces shift the atoms by the inverse of the force constants times those forces, and the Raman tensors turn the shifts into a further change of ε∞, 4π/V times their product. That adds:

```
 0.153   0.134   0.083   0.000  -0.028   0.000
 0.111   0.168   0.083   0.000  -0.010   0.000
 0.089   0.084   0.188   0.000   0.028   0.000
 0.000   0.000   0.000   0.039   0.000  -0.022
 0.003  -0.003   0.035   0.000   0.028   0.000
 0.000   0.000   0.000  -0.026   0.000   0.050
```

So the whole tensor is:

```
 0.025   0.079   0.082   0.000  -0.009   0.000
 0.062   0.019   0.098   0.000   0.011   0.000
 0.088   0.076   0.032   0.000  -0.002   0.000
 0.000   0.000   0.000  -0.020   0.000  -0.002
 0.027   0.027   0.001   0.000  -0.016   0.000
 0.000   0.000   0.000  -0.011   0.000  -0.049
```

The strain yy was repeated from a mesh of 5×4×4, which returned these values of ε∞ for its two senses:

```
2.869655 2.865449 2.740484 0.000000 -0.008408 0.000000
2.860343 2.841069 2.739174 0.000000 -0.003511 0.000000
```

Its largest entry is p₂₃ = 0.098. The entries with the atoms held miss the crystal's symmetry by up to 0.0000, the tests of the frequencies move the ions' part by up to 0.0003, and the Raman tensors' error by up to 0.0194. That repeat moves its column by up to 0.0009. In quadrature, and rounded up, that is ±0.020. The cutoff and the size of the strains weren't tested.

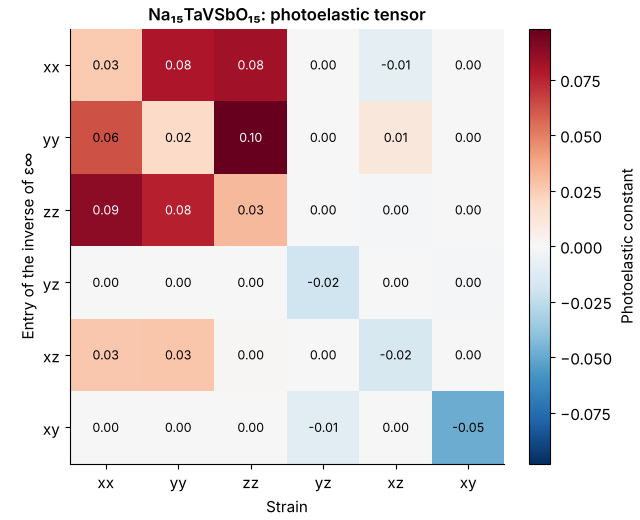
The photoelastic constants of polymorph F1 of Na15TaVSbO15, with the atoms free: the change of each entry of the inverse of ε∞ for each strain.

The same stresses and forces give the elastic constants in GPa, with the atoms free:

```
112.8   30.2   36.1    0.0   -1.3    0.0
 30.2  112.7   32.1    0.0    3.0    0.0
 36.1   32.1  106.6    0.0  -11.2    0.0
  0.0    0.0    0.0   30.6    0.0    4.5
 -1.3    3.0  -11.2    0.0   29.5    0.0
  0.0    0.0    0.0    4.5    0.0   35.8
```

Their inverse gives the strains for a pressure of 1 GPa as -0.5440, -0.5637, -0.6049, 0.0000, -0.1978, 0.0000%. Through p, ε∞ then changes by 0.00870, 0.00862 and 0.00820 along x, y and z, and over 2n that is 0.00257, 0.00255 and 0.00248 in the index for each GPa.

Sound bends light in proportion to n⁶p²/ρv³. The density ρ is 3534 kg/m³, and the speed v of a compression along each axis, taken as √(C/ρ) with that axis's own constant, is 5650, 5648 and 5493 m/s. With the light's polarisation as rows and the sound's direction as columns, the figures in 10⁻¹⁵ s³/kg are:

```
0.02  0.23  0.27
0.14  0.01  0.38
0.25  0.19  0.04
```

That leaves out the coupling to shear waves along an axis of low symmetry.

The error bars are numerical, and rounded up. They leave out the functional's own error, which is usually the larger, and all effects of temperature.

```
Our DFT code, r²SCAN+rVV10, the stress and forces of a strained cell: 33 atoms (Cm at rest), 5×4×4 k-points, 500 eV, 8 s (median of 12 runs) on one NVIDIA GB200 GPU
Our DFT code, r²SCAN, ε∞ of a strained cell: 33 atoms (Cm at rest), 4×3×3 k-points, 500 eV, 39 s (median of 12 runs) on one NVIDIA GB200 GPU
Our DFT code, r²SCAN, ε∞ of a strained cell, from a finer mesh: 33 atoms (Cm at rest), 5×4×4 k-points, 500 eV, 81 s (median of 2 runs) on one NVIDIA GB200 GPU
```
